# Thermal expansion and heat capacity: ErCrInO5, polymorph F1

The nominal charges in ErCrInO5 are Er +3, Cr +6, In +1 and O -2.

The phonons here are calculated in the learned interatomic potential that was used for the structure search.

A harmonic crystal doesn't expand. A real one does because its frequencies change with strain, so that straining it can lower the phonons' free energy at the cost of some elastic energy. Two routes are taken. The first expands to first order about the static structure, which gives every direction. The second finds the least of the free energy over several volumes, which also gives the bulk modulus against temperature, but it keeps the static shape of the cell at each volume. Neither includes the change of frequency that the phonons' own amplitudes bring.

Polymorph F1's values are those of ordering F1-1 (Pmc2_1, 32 atoms) alone. It stands for 100% of the weight at 300 K, which is its own and that of any other orderings that weren't calculated and are assigned to it. It is periodic, so disorder among the sites isn't included.

## Polymorph F1

The ordering (Pmc2_1, 32 atoms) was taken from DFT and relaxed again in the learned potential, since phonons need a structure at rest in the forces that are used. Its volume went from 11.848 to 11.905 Å³ per atom, a change of 0.5%, and the furthest that an atom moved within the cell was 0.025 Å. The conventional cell is then a = 5.888, b = 7.661 and c = 8.445 Å, with α = 90.0°, β = 90.0° and γ = 90.0°.

The force constants come from moving each of the 32 atoms of the primitive cell by ±0.02 Å along three axes, in a supercell of 3200 atoms whose shortest repeat is 36.4 Å. On a mesh of 10×8×6 wave vectors, which avoids Γ, the frequencies reach 23.01 THz and average 10.91 THz. The lowest is 0.42 THz, so none is imaginary.

The mesh's modes are spread as follows, per atom of the crystal. Each mode is divided among the elements by their shares of its kinetic energy.

| Frequency (THz) | All | O | Cr | In | Er |
| --- | --- | --- | --- | --- | --- |
| 0.00 to 0.77 | 0.0016 | 0.0003 | 0.0002 | 0.0004 | 0.0006 |
| 0.77 to 1.53 | 0.0167 | 0.0030 | 0.0019 | 0.0042 | 0.0076 |
| 1.53 to 2.30 | 0.0773 | 0.0127 | 0.0063 | 0.0133 | 0.0450 |
| 2.30 to 3.07 | 0.1454 | 0.0214 | 0.0123 | 0.0323 | 0.0795 |
| 3.07 to 3.83 | 0.1906 | 0.0230 | 0.0149 | 0.0600 | 0.0927 |
| 3.83 to 4.60 | 0.1715 | 0.0296 | 0.0149 | 0.0748 | 0.0521 |
| 4.60 to 5.37 | 0.1293 | 0.0359 | 0.0128 | 0.0498 | 0.0308 |
| 5.37 to 6.14 | 0.1319 | 0.0431 | 0.0195 | 0.0402 | 0.0291 |
| 6.14 to 6.90 | 0.0768 | 0.0249 | 0.0155 | 0.0278 | 0.0086 |
| 6.90 to 7.67 | 0.1465 | 0.0723 | 0.0362 | 0.0264 | 0.0117 |
| 7.67 to 8.44 | 0.0854 | 0.0401 | 0.0336 | 0.0076 | 0.0041 |
| 8.44 to 9.20 | 0.0753 | 0.0430 | 0.0260 | 0.0039 | 0.0023 |
| 9.20 to 9.97 | 0.1316 | 0.0981 | 0.0253 | 0.0056 | 0.0027 |
| 9.97 to 10.74 | 0.1091 | 0.0857 | 0.0179 | 0.0042 | 0.0013 |
| 10.74 to 11.50 | 0.0987 | 0.0764 | 0.0184 | 0.0030 | 0.0009 |
| 11.50 to 12.27 | 0.1307 | 0.1054 | 0.0219 | 0.0024 | 0.0011 |
| 12.27 to 13.04 | 0.1742 | 0.1523 | 0.0180 | 0.0030 | 0.0009 |
| 13.04 to 13.81 | 0.1135 | 0.1032 | 0.0077 | 0.0019 | 0.0007 |
| 13.81 to 14.57 | 0.1276 | 0.1166 | 0.0085 | 0.0018 | 0.0007 |
| 14.57 to 15.34 | 0.0703 | 0.0653 | 0.0035 | 0.0013 | 0.0002 |
| 15.34 to 16.11 | 0.0901 | 0.0821 | 0.0063 | 0.0013 | 0.0004 |
| 16.11 to 16.87 | 0.1121 | 0.0987 | 0.0119 | 0.0012 | 0.0003 |
| 16.87 to 17.64 | 0.1296 | 0.1211 | 0.0055 | 0.0026 | 0.0004 |
| 17.64 to 18.41 | 0.0906 | 0.0834 | 0.0056 | 0.0013 | 0.0003 |
| 18.41 to 19.17 | 0.0766 | 0.0708 | 0.0040 | 0.0015 | 0.0003 |
| 19.17 to 19.94 | 0.0880 | 0.0804 | 0.0058 | 0.0014 | 0.0004 |
| 19.94 to 20.71 | 0.0543 | 0.0507 | 0.0026 | 0.0008 | 0.0002 |
| 20.71 to 21.47 | 0.0296 | 0.0283 | 0.0007 | 0.0004 | 0.0001 |
| 21.47 to 22.24 | 0.0125 | 0.0109 | 0.0016 | 0.0000 | 0.0000 |
| 22.24 to 23.01 | 0.1125 | 0.0963 | 0.0156 | 0.0004 | 0.0002 |

### Heat capacity and entropy

With x = hν/kT, a mode adds k·x²eˣ/(eˣ − 1)² to the heat capacity, k[x/(eˣ − 1) − ln(1 − e⁻ˣ)] to the entropy, and hν/2 + kT ln(1 − e⁻ˣ) to the free energy. These are averaged over the mesh, and given per atom. The mean square frequency is 153.81 THz², which corresponds to a Debye temperature of (h/k)·√(5⟨ν²⟩/3) = 768 K.

| T (K) | Free energy (meV) | Energy (meV) | Entropy (k) | Cv (k) | Cv (J/(g K)) |
| --- | --- | --- | --- | --- | --- |
| 0 | 67.70 | 67.70 | 0.0000 | 0.0000 | 0.0000 |
| 30 | 67.68 | 67.79 | 0.0425 | 0.1251 | 0.0201 |
| 40 | 67.62 | 67.94 | 0.0934 | 0.2361 | 0.0379 |
| 50 | 67.51 | 68.19 | 0.1587 | 0.3537 | 0.0568 |
| 75 | 66.96 | 69.27 | 0.3567 | 0.6388 | 0.1026 |
| 100 | 65.96 | 70.93 | 0.5774 | 0.9063 | 0.1456 |
| 125 | 64.47 | 73.16 | 0.8071 | 1.1581 | 0.1860 |
| 150 | 62.48 | 75.91 | 1.0390 | 1.3899 | 0.2233 |
| 200 | 57.01 | 82.77 | 1.4946 | 1.7782 | 0.2857 |
| 250 | 49.64 | 91.09 | 1.9241 | 2.0672 | 0.3321 |
| 300 | 40.48 | 100.47 | 2.3205 | 2.2765 | 0.3657 |
| 350 | 29.69 | 110.62 | 2.6835 | 2.4282 | 0.3901 |
| 400 | 17.40 | 121.34 | 3.0154 | 2.5396 | 0.4080 |
| 450 | 3.74 | 132.47 | 3.3195 | 2.6229 | 0.4213 |
| 500 | −11.17 | 143.91 | 3.5993 | 2.6863 | 0.4315 |
| 600 | −44.39 | 167.47 | 4.0975 | 2.7743 | 0.4457 |
| 700 | −81.60 | 191.64 | 4.5297 | 2.8304 | 0.4547 |
| 800 | −122.30 | 216.20 | 4.9102 | 2.8683 | 0.4608 |
| 900 | −166.11 | 241.04 | 5.2497 | 2.8949 | 0.4650 |
| 1000 | −212.69 | 266.07 | 5.5557 | 2.9142 | 0.4681 |

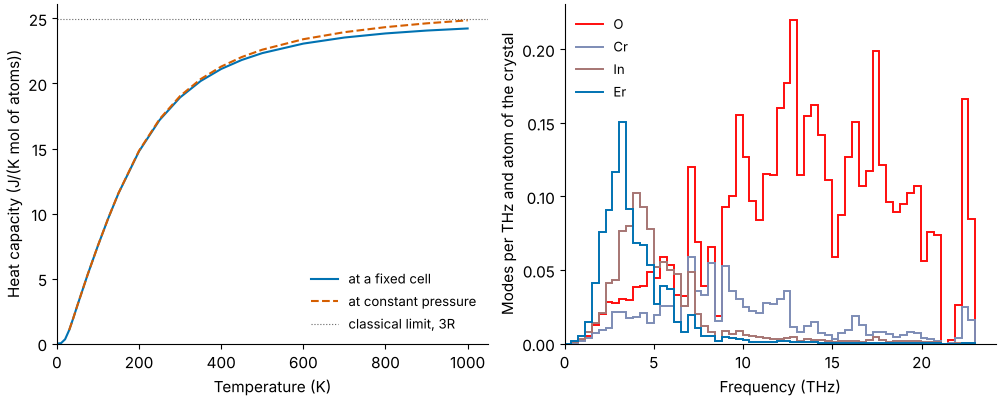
The lattice's heat capacity in F1 (left), and the density of the phonons from which it comes, divided among the elements by their shares of each mode's kinetic energy (right).

### Stiffness

The cell was strained by ±0.6% in each of the six Voigt directions, with shears as engineering strains, and its atoms were relaxed each time. x, y and z are the Cartesian axes in which the conventional cell's unit vectors are a = (1.000, 0.000, 0.000), b = (0.000, 1.000, 0.000), c = (0.000, 0.000, 1.000). Stresses are in GPa, and positive in tension.

| Strain | xx | yy | zz | yz | xz | xy | Energy (meV/atom) | Largest shift (Å) |
| --- | --- | --- | --- | --- | --- | --- | --- | --- |
| +xx | 1.902 | 0.681 | 0.775 | 0.000 | 0.000 | 0.000 | 0.428 | 0.008 |
| −xx | −1.948 | −0.704 | −0.801 | 0.000 | 0.000 | 0.000 | 0.435 | 0.008 |
| +yy | 0.680 | 1.078 | 0.757 | 0.000 | 0.000 | 0.000 | 0.242 | 0.019 |
| −yy | −0.700 | −1.060 | −0.785 | 0.000 | 0.000 | 0.000 | 0.239 | 0.020 |
| +zz | 0.767 | 0.745 | 1.811 | 0.000 | 0.000 | 0.000 | 0.408 | 0.010 |
| −zz | −0.807 | −0.796 | −1.874 | 0.000 | 0.000 | 0.000 | 0.415 | 0.010 |
| +yz | 0.001 | 0.000 | −0.004 | 0.372 | 0.000 | 0.000 | 0.083 | 0.005 |
| −yz | 0.001 | 0.000 | −0.004 | −0.372 | 0.000 | 0.000 | 0.083 | 0.005 |
| +xz | 0.000 | 0.000 | −0.003 | 0.000 | 0.416 | 0.000 | 0.096 | 0.012 |
| −xz | 0.000 | 0.000 | −0.003 | 0.000 | −0.416 | 0.000 | 0.096 | 0.012 |
| +xy | 0.002 | −0.001 | −0.001 | 0.000 | 0.000 | 0.480 | 0.107 | 0.007 |
| −xy | 0.002 | 0.000 | −0.001 | 0.000 | 0.000 | −0.480 | 0.107 | 0.007 |

Each column of the stiffness is the difference between two such stresses over 0.012. So C₁₁ = (1.902 − (−1.948))/0.012 = 320.8 GPa. Making the matrix symmetric and giving it the relaxed structure's symmetry changes no entry by more than 0.3 GPa.

| C (GPa) | xx | yy | zz | yz | xz | xy |
| --- | --- | --- | --- | --- | --- | --- |
| xx | 320.8 | 115.2 | 131.3 | 0.0 | 0.0 | 0.0 |
| yy | 115.2 | 178.2 | 128.4 | 0.0 | 0.0 | 0.0 |
| zz | 131.3 | 128.4 | 307.1 | 0.0 | 0.0 | 0.0 |
| yz | 0.0 | 0.0 | 0.0 | 62.0 | 0.0 | 0.0 |
| xz | 0.0 | 0.0 | 0.0 | 0.0 | 69.4 | 0.0 |
| xy | 0.0 | 0.0 | 0.0 | 0.0 | 0.0 | 80.0 |

Its least eigenvalue is 62.0 GPa, so it resists every strain. Its inverse is the compliance S, and one over the sum of S's upper left nine entries is the static bulk modulus under even pressure, 157.9 GPa.

### Grüneisen parameters

The force constants were calculated again in each of the twelve strained cells. A mode with eigenvector e and angular frequency ω then has γᵢ = −⟨e|∂D/∂εᵢ|e⟩/(2ω²) = −∂ln ω/∂εᵢ, where D is the dynamical matrix, and its volume parameter is the mean of γ along x, y and z. The optical modes at Γ are these. Each tensor is given the relaxed structure's symmetry, since a supercell can have less. Modes within 0.005 THz share their mean. No separate long-range electric term is added to the phonons, so the splitting of longitudinal from transverse optical modes is missing at Γ and rough near it.

| Mode | THz | Mostly | γ xx | γ yy | γ zz | γ volume |
| --- | --- | --- | --- | --- | --- | --- |
| 4 | 2.34 | Er 66% | −2.31 | 1.93 | 1.65 | 0.43 |
| 5 | 2.37 | Er 64% | −0.48 | 1.67 | 1.08 | 0.76 |
| 6 | 2.60 | Er 53% | 6.94 | −0.21 | −1.08 | 1.88 |
| 7 | 2.72 | In 39% | −0.68 | 1.52 | 0.56 | 0.47 |
| 8 | 2.92 | O 39% | 14.56 | −0.26 | 0.50 | 4.93 |
| 9 | 3.02 | Cr 57% | 5.10 | 1.64 | 0.50 | 2.41 |
| 10 | 3.04 | Er 83% | 0.58 | 2.00 | 2.39 | 1.66 |
| 11 | 3.45 | Er 68% | 1.45 | 0.74 | −0.21 | 0.66 |
| 12 | 3.60 | Er 50% | 0.95 | 2.11 | 1.19 | 1.42 |
| 13 | 3.75 | Er 72% | 1.44 | 1.26 | 1.43 | 1.38 |
| 14 | 3.80 | Er 45% | 1.22 | 0.71 | 0.96 | 0.96 |
| 15 | 3.81 | Cr 40% | −0.99 | 0.13 | −0.03 | −0.30 |
| 16 | 3.86 | Er 46% | 1.38 | 0.72 | 2.09 | 1.40 |
| 17 | 3.90 | In 59% | 1.04 | 0.84 | 1.60 | 1.16 |
| 18 | 4.04 | In 48% | 0.40 | 0.51 | 1.09 | 0.66 |
| 19 | 4.04 | In 48% | 0.40 | 0.51 | 1.09 | 0.66 |
| 20 | 4.42 | In 78% | 1.16 | 0.50 | −0.09 | 0.52 |
| 21 | 4.73 | In 65% | 1.04 | 0.99 | 0.12 | 0.72 |
| 22 | 4.94 | In 51% | 1.19 | 1.37 | 0.87 | 1.14 |
| 23 | 4.95 | Er 65% | 1.19 | 1.37 | 0.87 | 1.14 |
| 24 | 5.22 | In 66% | 0.79 | 0.90 | 1.04 | 0.91 |
| 25 | 5.44 | O 64% | 0.42 | 0.41 | −0.45 | 0.13 |
| 26 | 5.60 | Er 51% | 1.21 | 1.31 | 0.55 | 1.02 |
| 27 | 5.61 | O 48% | 0.37 | 1.42 | 0.18 | 0.65 |
| 28 | 6.13 | O 30% | 1.20 | 1.98 | 0.80 | 1.33 |
| 29 | 6.42 | In 49% | 1.12 | 1.14 | 1.93 | 1.39 |
| 30 | 6.61 | O 43% | 1.62 | 1.39 | 2.06 | 1.69 |
| 31 | 6.77 | In 51% | 1.56 | 1.23 | 1.46 | 1.42 |
| 32 | 6.77 | In 56% | 1.56 | 1.23 | 1.46 | 1.42 |
| 33 | 6.96 | Cr 51% | 1.58 | 1.75 | 1.81 | 1.71 |
| 34 | 6.97 | In 41% | 1.45 | 0.84 | 1.13 | 1.14 |
| 35 | 7.28 | O 68% | 0.77 | 1.60 | 1.69 | 1.35 |
| 36 | 7.28 | O 62% | 0.77 | 1.60 | 1.69 | 1.35 |
| 37 | 8.19 | O 64% | 0.92 | 1.32 | 0.64 | 0.96 |
| 38 | 8.39 | O 66% | 0.39 | 1.45 | 0.27 | 0.70 |
| 39 | 9.04 | O 65% | 1.44 | 1.24 | 1.55 | 1.41 |
| 40 | 9.26 | O 75% | 1.45 | 0.50 | 0.58 | 0.84 |
| 41 | 9.27 | Cr 54% | 0.56 | 0.77 | 1.16 | 0.83 |
| 42 | 9.70 | O 71% | 1.16 | 1.12 | 1.70 | 1.33 |
| 43 | 9.78 | O 74% | 1.30 | 0.43 | 0.61 | 0.78 |
| 44 | 9.83 | O 82% | 1.20 | 1.08 | 1.37 | 1.22 |
| 45 | 9.94 | O 92% | 0.84 | 0.60 | 1.95 | 1.13 |
| 46 | 10.33 | O 75% | 1.63 | 0.77 | 1.78 | 1.39 |
| 47 | 10.64 | O 73% | 1.18 | 0.77 | 2.30 | 1.42 |
| 48 | 10.66 | O 88% | 0.86 | 0.77 | 1.59 | 1.07 |
| 49 | 11.02 | O 73% | 2.62 | 1.35 | 1.50 | 1.82 |
| 50 | 11.13 | O 75% | 2.53 | 1.21 | 0.70 | 1.48 |
| 51 | 11.35 | O 95% | 0.85 | 0.10 | 1.46 | 0.80 |
| 52 | 11.49 | O 95% | 1.07 | 0.43 | 0.59 | 0.70 |
| 53 | 11.55 | O 93% | 2.28 | 1.76 | 2.17 | 2.07 |
| 54 | 11.85 | O 92% | 2.58 | 1.79 | 1.43 | 1.93 |
| 55 | 12.31 | O 94% | 2.24 | 1.56 | 2.14 | 1.98 |
| 56 | 12.33 | Cr 76% | 1.50 | 0.66 | 0.50 | 0.89 |
| 57 | 12.34 | O 100% | 2.05 | 1.89 | 2.02 | 1.99 |
| 58 | 12.59 | O 60% | 1.17 | 1.14 | 1.45 | 1.26 |
| 59 | 12.59 | O 72% | 1.17 | 1.14 | 1.45 | 1.26 |
| 60 | 12.63 | O 98% | 1.86 | 1.31 | 1.67 | 1.61 |
| 61 | 12.78 | O 97% | 2.24 | 0.93 | 0.77 | 1.32 |
| 62 | 13.03 | O 97% | 1.61 | 1.17 | 2.02 | 1.60 |
| 63 | 13.08 | O 76% | 1.09 | 1.53 | 2.03 | 1.55 |
| 64 | 13.36 | O 83% | 1.19 | 1.22 | 1.49 | 1.30 |
| 65 | 13.88 | O 94% | 1.58 | 1.32 | 1.80 | 1.57 |
| 66 | 13.96 | O 96% | 1.83 | 1.13 | 1.05 | 1.34 |
| 67 | 14.12 | O 92% | 1.75 | 1.03 | 1.33 | 1.37 |
| 68 | 14.14 | O 86% | 1.22 | 1.02 | 0.62 | 0.95 |
| 69 | 14.53 | O 93% | 1.54 | 0.34 | 0.55 | 0.81 |
| 70 | 14.74 | O 94% | 1.45 | 0.63 | 0.80 | 0.96 |
| 71 | 14.87 | O 88% | 1.44 | 0.89 | 1.33 | 1.22 |
| 72 | 15.25 | O 95% | 1.53 | 1.28 | 1.34 | 1.38 |
| 73 | 15.67 | O 93% | 2.21 | 1.21 | 1.18 | 1.53 |
| 74 | 16.25 | O 91% | 1.47 | 1.11 | 1.32 | 1.30 |
| 75 | 16.32 | O 91% | 1.58 | 0.91 | 1.47 | 1.32 |
| 76 | 16.42 | O 85% | 1.98 | 0.89 | 1.07 | 1.31 |
| 77 | 16.47 | O 89% | 1.48 | 0.52 | 1.17 | 1.06 |
| 78 | 16.94 | O 96% | 1.41 | 1.21 | 1.97 | 1.53 |
| 79 | 17.18 | O 92% | 1.20 | 1.28 | 1.69 | 1.39 |
| 80 | 17.31 | O 96% | 1.27 | 1.38 | 1.63 | 1.43 |
| 81 | 17.32 | O 86% | 1.74 | 1.26 | 1.33 | 1.44 |
| 82 | 17.49 | O 92% | 1.87 | 1.27 | 1.10 | 1.41 |
| 83 | 17.90 | O 93% | 1.23 | 1.35 | 2.02 | 1.53 |
| 84 | 18.14 | O 90% | 1.28 | 0.97 | 1.74 | 1.33 |
| 85 | 18.38 | O 89% | 1.54 | 1.12 | 0.92 | 1.19 |
| 86 | 18.67 | O 91% | 1.54 | 1.18 | 1.10 | 1.27 |
| 87 | 18.93 | O 92% | 1.28 | 0.99 | 1.22 | 1.16 |
| 88 | 19.07 | O 97% | 1.33 | 0.95 | 1.41 | 1.23 |
| 89 | 19.57 | O 93% | 1.37 | 1.05 | 1.15 | 1.19 |
| 90 | 20.38 | O 95% | 1.34 | 0.94 | 1.42 | 1.23 |
| 91 | 20.60 | O 93% | 1.34 | 1.33 | 1.26 | 1.31 |
| 92 | 20.97 | O 96% | 1.18 | 1.17 | 0.75 | 1.04 |
| 93 | 22.43 | O 88% | 1.32 | 1.28 | 2.81 | 1.81 |
| 94 | 22.47 | O 89% | 0.90 | 0.84 | 2.07 | 1.27 |
| 95 | 22.71 | O 81% | 0.42 | 0.42 | 1.20 | 0.68 |
| 96 | 23.04 | O 91% | 1.26 | 0.86 | 1.34 | 1.15 |

Over the whole mesh, with the branches numbered by frequency at each wave vector:

| Branch | Range (THz) | Mean γ | Its standard deviation | Heat capacity at 300 K (k) | Mostly |
| --- | --- | --- | --- | --- | --- |
| 1 | 0.42 to 2.18 | −0.63 | 0.56 | 0.994 | Er 56% |
| 2 | 0.53 to 2.29 | 0.28 | 0.57 | 0.993 | Er 56% |
| 3 | 0.93 to 2.57 | 0.46 | 0.53 | 0.990 | Er 54% |
| 4 | 2.05 to 2.65 | 0.41 | 0.53 | 0.988 | Er 53% |
| 5 | 2.29 to 2.80 | 0.57 | 0.49 | 0.986 | Er 55% |
| 6 | 2.34 to 3.05 | 0.70 | 0.50 | 0.984 | Er 57% |
| 7 | 2.58 to 3.11 | 0.82 | 0.60 | 0.982 | Er 56% |
| 8 | 2.69 to 3.20 | 1.19 | 0.93 | 0.981 | Er 54% |
| 9 | 2.90 to 3.32 | 1.30 | 0.52 | 0.979 | Er 64% |
| 10 | 3.03 to 3.42 | 1.30 | 0.40 | 0.978 | Er 57% |
| 11 | 3.30 to 3.50 | 1.26 | 0.54 | 0.976 | Er 44% |
| 12 | 3.39 to 3.65 | 1.09 | 0.48 | 0.974 | In 42% |
| 13 | 3.57 to 3.83 | 1.06 | 0.37 | 0.971 | Er 44% |
| 14 | 3.63 to 3.91 | 0.96 | 0.30 | 0.970 | Er 40% |
| 15 | 3.71 to 4.11 | 0.91 | 0.37 | 0.968 | In 48% |
| 16 | 3.86 to 4.27 | 0.69 | 0.44 | 0.965 | In 46% |
| 17 | 3.96 to 4.47 | 0.76 | 0.38 | 0.963 | In 44% |
| 18 | 4.05 to 4.53 | 0.74 | 0.36 | 0.961 | In 39% |
| 19 | 4.10 to 4.79 | 0.94 | 0.33 | 0.958 | In 40% |
| 20 | 4.26 to 4.90 | 0.84 | 0.30 | 0.956 | In 44% |
| 21 | 4.62 to 4.97 | 0.94 | 0.36 | 0.953 | In 41% |
| 22 | 4.75 to 5.23 | 0.58 | 0.48 | 0.949 | In 36% |
| 23 | 4.79 to 5.53 | 0.98 | 0.33 | 0.944 | In 38% |
| 24 | 5.02 to 5.63 | 0.99 | 0.23 | 0.941 | In 36% |
| 25 | 5.30 to 5.85 | 1.18 | 0.32 | 0.936 | O 29% |
| 26 | 5.38 to 6.02 | 1.19 | 0.44 | 0.933 | O 35% |
| 27 | 5.56 to 6.41 | 0.87 | 0.21 | 0.928 | In 37% |
| 28 | 5.69 to 6.54 | 1.08 | 0.25 | 0.923 | In 36% |
| 29 | 5.75 to 7.11 | 1.11 | 0.12 | 0.915 | O 39% |
| 30 | 5.80 to 7.18 | 1.11 | 0.15 | 0.911 | O 36% |
| 31 | 6.72 to 7.24 | 1.26 | 0.18 | 0.903 | O 42% |
| 32 | 6.80 to 7.53 | 1.24 | 0.17 | 0.900 | O 42% |
| 33 | 6.91 to 7.72 | 1.28 | 0.21 | 0.896 | O 51% |
| 34 | 7.06 to 7.85 | 1.24 | 0.22 | 0.892 | O 50% |
| 35 | 7.29 to 7.93 | 1.21 | 0.14 | 0.885 | O 47% |
| 36 | 7.34 to 8.13 | 1.19 | 0.18 | 0.882 | O 46% |
| 37 | 8.14 to 8.48 | 1.15 | 0.11 | 0.865 | O 50% |
| 38 | 8.27 to 8.52 | 0.98 | 0.16 | 0.862 | O 50% |
| 39 | 8.88 to 9.17 | 1.21 | 0.11 | 0.844 | O 58% |
| 40 | 8.97 to 9.24 | 1.20 | 0.12 | 0.840 | O 59% |
| 41 | 9.15 to 9.55 | 1.12 | 0.15 | 0.833 | O 69% |
| 42 | 9.41 to 9.68 | 1.22 | 0.14 | 0.826 | O 77% |
| 43 | 9.55 to 9.95 | 1.07 | 0.13 | 0.820 | O 76% |
| 44 | 9.57 to 10.01 | 1.11 | 0.16 | 0.816 | O 79% |
| 45 | 9.83 to 10.23 | 1.07 | 0.16 | 0.810 | O 79% |
| 46 | 9.97 to 10.43 | 1.09 | 0.20 | 0.804 | O 78% |
| 47 | 10.20 to 10.95 | 1.16 | 0.11 | 0.793 | O 78% |
| 48 | 10.38 to 11.01 | 1.15 | 0.19 | 0.789 | O 76% |
| 49 | 10.60 to 11.35 | 1.07 | 0.30 | 0.778 | O 78% |
| 50 | 10.77 to 11.42 | 0.94 | 0.26 | 0.773 | O 77% |
| 51 | 11.18 to 11.70 | 1.09 | 0.27 | 0.761 | O 75% |
| 52 | 11.47 to 11.79 | 1.10 | 0.22 | 0.755 | O 76% |
| 53 | 11.54 to 12.16 | 1.61 | 0.25 | 0.745 | O 87% |
| 54 | 11.63 to 12.20 | 1.68 | 0.24 | 0.742 | O 87% |
| 55 | 12.10 to 12.40 | 1.52 | 0.23 | 0.734 | O 78% |
| 56 | 12.17 to 12.45 | 1.45 | 0.18 | 0.730 | O 74% |
| 57 | 12.33 to 12.72 | 1.61 | 0.19 | 0.724 | O 87% |
| 58 | 12.42 to 12.80 | 1.51 | 0.23 | 0.720 | O 86% |
| 59 | 12.60 to 12.99 | 1.45 | 0.15 | 0.715 | O 93% |
| 60 | 12.65 to 13.02 | 1.41 | 0.15 | 0.712 | O 93% |
| 61 | 12.76 to 13.49 | 1.50 | 0.12 | 0.703 | O 92% |
| 62 | 12.96 to 13.64 | 1.44 | 0.08 | 0.696 | O 92% |
| 63 | 13.05 to 13.75 | 1.46 | 0.11 | 0.688 | O 91% |
| 64 | 13.38 to 13.80 | 1.46 | 0.13 | 0.682 | O 91% |
| 65 | 13.73 to 13.95 | 1.30 | 0.15 | 0.674 | O 90% |
| 66 | 13.80 to 14.03 | 1.35 | 0.18 | 0.671 | O 90% |
| 67 | 14.05 to 14.51 | 1.42 | 0.19 | 0.660 | O 92% |
| 68 | 14.16 to 14.56 | 1.33 | 0.12 | 0.654 | O 94% |
| 69 | 14.46 to 14.95 | 1.21 | 0.21 | 0.645 | O 92% |
| 70 | 14.73 to 15.12 | 1.29 | 0.22 | 0.636 | O 94% |
| 71 | 14.94 to 15.81 | 1.35 | 0.14 | 0.618 | O 90% |
| 72 | 15.25 to 15.87 | 1.40 | 0.11 | 0.610 | O 92% |
| 73 | 15.69 to 16.08 | 1.43 | 0.14 | 0.598 | O 92% |
| 74 | 15.96 to 16.29 | 1.29 | 0.14 | 0.590 | O 90% |
| 75 | 16.06 to 16.49 | 1.23 | 0.10 | 0.583 | O 88% |
| 76 | 16.36 to 16.65 | 1.17 | 0.11 | 0.577 | O 86% |
| 77 | 16.47 to 17.15 | 1.31 | 0.07 | 0.569 | O 89% |
| 78 | 16.73 to 17.28 | 1.40 | 0.06 | 0.558 | O 93% |
| 79 | 17.15 to 17.39 | 1.37 | 0.04 | 0.549 | O 94% |
| 80 | 17.22 to 17.50 | 1.35 | 0.07 | 0.546 | O 94% |
| 81 | 17.30 to 17.80 | 1.41 | 0.03 | 0.539 | O 94% |
| 82 | 17.35 to 18.05 | 1.41 | 0.04 | 0.532 | O 94% |
| 83 | 17.55 to 18.21 | 1.42 | 0.07 | 0.525 | O 92% |
| 84 | 17.79 to 18.42 | 1.40 | 0.07 | 0.518 | O 91% |
| 85 | 18.38 to 18.76 | 1.27 | 0.06 | 0.502 | O 92% |
| 86 | 18.69 to 19.09 | 1.23 | 0.05 | 0.493 | O 93% |
| 87 | 18.89 to 19.46 | 1.25 | 0.04 | 0.481 | O 92% |
| 88 | 19.08 to 19.67 | 1.24 | 0.06 | 0.475 | O 91% |
| 89 | 19.57 to 19.97 | 1.25 | 0.06 | 0.462 | O 92% |
| 90 | 19.70 to 20.34 | 1.27 | 0.05 | 0.453 | O 92% |
| 91 | 20.26 to 20.66 | 1.19 | 0.06 | 0.437 | O 94% |
| 92 | 20.69 to 20.96 | 1.07 | 0.05 | 0.427 | O 96% |
| 93 | 21.83 to 22.47 | 1.20 | 0.35 | 0.381 | O 87% |
| 94 | 22.18 to 22.54 | 1.09 | 0.22 | 0.376 | O 87% |
| 95 | 22.43 to 22.86 | 0.86 | 0.12 | 0.372 | O 84% |
| 96 | 22.60 to 23.01 | 0.91 | 0.09 | 0.366 | O 85% |

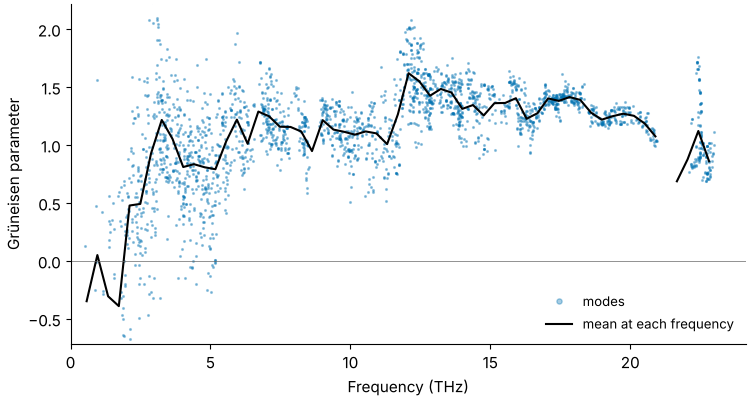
The volume Grüneisen parameters of 2,500 modes of F1 picked at random from the mesh, of which 29 lie outside the plot. A positive one softens as the crystal swells. Modes with a negative one hold 2.9% of the heat capacity at 300 K.

### Expansion to first order

Warming at a fixed cell builds up a thermal pressure, positive in compression, whose slope with temperature is Σ c·γᵢ/V over the modes, where c is a mode's heat capacity. Letting the cell yield turns that into α = S·Σ c·γ/V. At 300 K, Cv = 2.2765 k per atom and V = 11.905 Å³ per atom, so Cv/V = 2.6401 MPa/K.

| Direction | γ, weighted by heat capacity | Thermal pressure's slope (MPa/K) | α (10⁻⁶/K) |
| --- | --- | --- | --- |
| xx | 1.204 | 3.178 | 5.24 |
| yy | 1.007 | 2.658 | 9.02 |
| zz | 1.105 | 2.917 | 3.49 |
| yz | 0.000 | 0.000 | 0.00 |
| xz | 0.000 | 0.000 | 0.00 |
| xy | 0.000 | 0.000 | 0.00 |

The first three add up to a volume coefficient of 17.7×10⁻⁶/K, and the shears are engineering strains. The tensor's principal values are 3.5, 5.2, 9.0×10⁻⁶/K. Zero-point motion alone swells the static cell by 0.66% in volume. The heat capacity at constant pressure adds T·V·α·C·α, which is 0.0131 k per atom at 300 K.

| T (K) | γ = αBV/Cv | α along a (10⁻⁶/K) | along b | along c | α volume | Volume over the static one (%) | Cp (J/(K mol of atoms)) |
| --- | --- | --- | --- | --- | --- | --- | --- |
| 30 | 0.606 | −0.07 | 0.59 | 0.04 | 0.56 | 0.658 | 1.040 |
| 40 | 0.728 | 0.03 | 1.17 | 0.07 | 1.26 | 0.659 | 1.963 |
| 50 | 0.794 | 0.18 | 1.78 | 0.11 | 2.06 | 0.661 | 2.941 |
| 75 | 0.884 | 0.66 | 3.19 | 0.30 | 4.15 | 0.668 | 5.313 |
| 100 | 0.937 | 1.26 | 4.35 | 0.63 | 6.24 | 0.681 | 7.540 |
| 125 | 0.974 | 1.93 | 5.32 | 1.04 | 8.28 | 0.699 | 9.639 |
| 150 | 1.000 | 2.59 | 6.14 | 1.49 | 10.21 | 0.723 | 11.574 |
| 200 | 1.033 | 3.75 | 7.44 | 2.31 | 13.50 | 0.782 | 14.827 |
| 250 | 1.051 | 4.62 | 8.36 | 2.98 | 15.96 | 0.856 | 17.261 |
| 300 | 1.061 | 5.24 | 9.02 | 3.49 | 17.74 | 0.941 | 19.037 |
| 350 | 1.067 | 5.69 | 9.48 | 3.87 | 19.03 | 1.033 | 20.336 |
| 400 | 1.071 | 6.01 | 9.82 | 4.15 | 19.98 | 1.130 | 21.301 |
| 450 | 1.074 | 6.25 | 10.07 | 4.37 | 20.69 | 1.232 | 22.032 |
| 500 | 1.076 | 6.43 | 10.26 | 4.53 | 21.23 | 1.337 | 22.598 |
| 600 | 1.078 | 6.68 | 10.52 | 4.76 | 21.97 | 1.553 | 23.404 |
| 700 | 1.079 | 6.84 | 10.69 | 4.91 | 22.44 | 1.776 | 23.945 |
| 800 | 1.080 | 6.95 | 10.80 | 5.02 | 22.76 | 2.002 | 24.332 |
| 900 | 1.081 | 7.02 | 10.88 | 5.09 | 22.99 | 2.231 | 24.624 |
| 1000 | 1.081 | 7.08 | 10.93 | 5.14 | 23.15 | 2.461 | 24.856 |

Under 30 K the mesh is too coarse for the few modes that count.

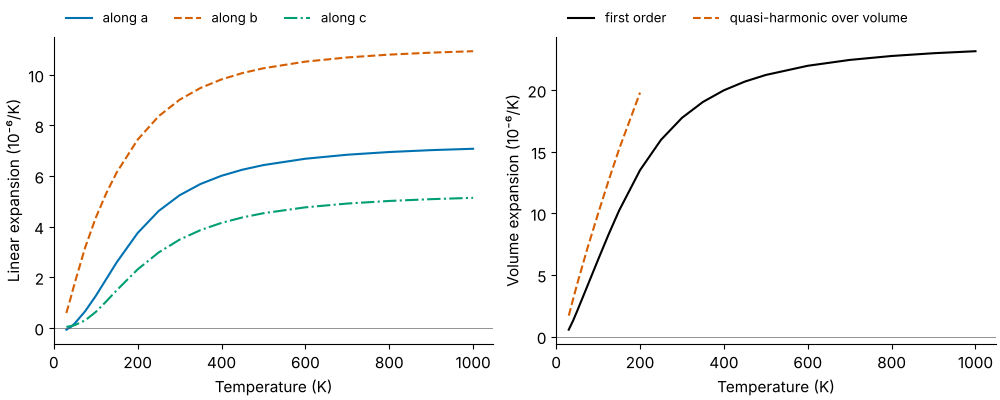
The coefficients of thermal expansion of F1, along the conventional cell's axes to first order (left) and of its volume (right). The quasi-harmonic curve ends where its least free energy leaves the volumes in the fit, or at 1,000 K.

### The quasi-harmonic approximation over volume

At each of these volumes the cell's shape and the atoms were relaxed in the static potential, and the phonons were calculated again. Energies are in meV per atom, the static one being measured from the static minimum.

| Change (%) | Volume (Å³/atom) | Static energy | Static pressure (GPa) | Lowest mode (THz) | Mean (THz) | Phonons' free energy at 0 K | 300 K | 600 K | 900 K | In the fit |
| --- | --- | --- | --- | --- | --- | --- | --- | --- | --- | --- |
| −3.5 | 11.488 | 7.36 | 5.654 | 0.38 | 11.302 | 70.11 | 43.55 | −39.51 | −159.17 | yes |
| −2.0 | 11.667 | 2.39 | 3.240 | 0.41 | 11.152 | 69.18 | 42.51 | −41.08 | −161.38 | yes |
| −1.0 | 11.786 | 0.59 | 1.602 | 0.42 | 11.038 | 68.48 | 41.59 | −42.55 | −163.47 | yes |
| 0.0 | 11.905 | 0.00 | 0.000 | 0.43 | 10.914 | 67.70 | 40.48 | −44.39 | −166.11 | yes |
| 1.0 | 12.024 | 0.58 | −1.553 | 0.42 | 10.787 | 66.92 | 39.31 | −46.35 | −168.93 | yes |
| 2.0 | 12.143 | 2.29 | −3.073 | 0.44 | 10.690 | 66.32 | 38.84 | −46.93 | −169.70 | no |
| 3.5 | 12.322 | 6.96 | −5.277 | 0.45 | 10.492 | 65.09 | 36.95 | −50.12 | −174.31 | no |
| 5.0 | 12.500 | 13.99 | −7.303 | 0.45 | 10.303 | 63.91 | 35.12 | −53.22 | −178.80 | no |
| 7.0 | 12.738 | 26.70 | −9.754 | 0.45 | 10.065 | 62.44 | 32.77 | −57.27 | −184.67 | no |
| 9.5 | 13.036 | 47.37 | −12.435 | 0.45 | 9.783 | 60.69 | 29.79 | −62.45 | −192.21 | no |

Modes that are imaginary or under 0.1 THz are left out of the sums, and take their entropy with them. So the fit uses the longest run of volumes round the static one in which a real lowest mode keeps a third of its frequency, the share that is left out changes by under 0.05%, the cell relaxed, and the results lie on smooth curves.

The static energy is fitted by a third-order Birch–Murnaghan curve, which gives the calculated pressures within 0.05 GPa, and the phonons' free energy by a parabola, which misses it at 300 K by at most 0.035 meV per atom. Their sum F is least at the equilibrium volume. There B = V·∂²F/∂V², α = (∂s/∂V)/B with s the entropy, and Cp = Cv + T·V·B·α².

| T (K) | Volume (Å³/atom) | B (GPa) | α volume (10⁻⁶/K) | The same to first order | Cp (J/(K mol of atoms)) |
| --- | --- | --- | --- | --- | --- |
| 0 | 11.9889 | 150.6 | 0.0 | 0.0 | 0.000 |
| 50 | 11.9897 | 150.0 | 4.3 | 2.1 | 2.980 |
| 75 | 11.9915 | 149.1 | 7.2 | 4.1 | 5.371 |
| 100 | 11.9940 | 148.0 | 10.0 | 6.2 | 7.619 |
| 125 | 11.9975 | 146.7 | 12.6 | 8.3 | 9.741 |
| 150 | 12.0016 | 145.4 | 15.2 | 10.2 | 11.696 |
| 200 | 12.0122 | 142.5 | 19.8 | 13.5 | 14.984 |

By 250 K the least free energy has left the volumes in the fit, and no value is given.

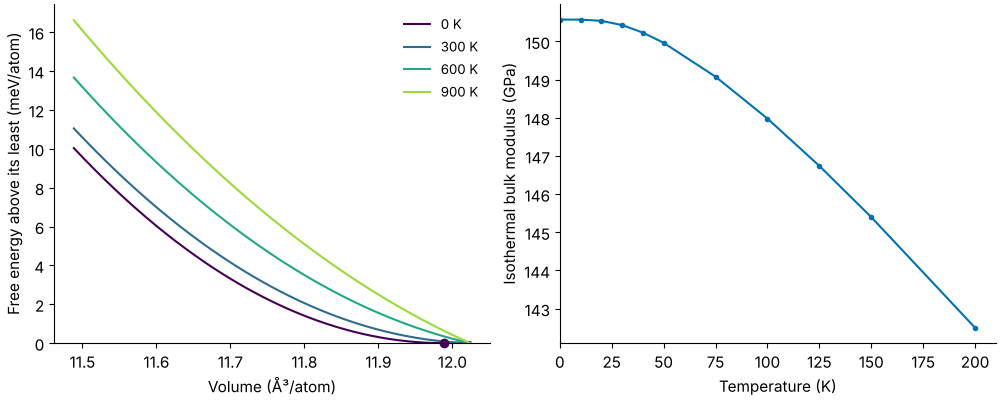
The fitted quasi-harmonic free energy of F1 against volume, each curve measured from its own lowest value, with a dot on each minimum that lies inside the range (left). The bulk modulus is the curvature at the minimum (right).

### Error bars

The first-order calculation was repeated with a supercell of 1344 atoms, a mesh of 8×6×6 and strains of ±1.0%. Its lowest mode is 0.48 THz. At 300 K the two runs give the following.

| Run | α along a (10⁻⁶/K) | along b | along c | α volume | γ = αBV/Cv | Static B (GPa) | Cp (J/(K mol of atoms)) | Entropy (J/(K mol of atoms)) |
| --- | --- | --- | --- | --- | --- | --- | --- | --- |
| Main | 5.24 | 9.02 | 3.49 | 17.74 | 1.06 | 157.86 | 19.04 | 19.29 |
| Repeated | 7.60 | 1.46 | 5.41 | 14.47 | 0.86 | 157.40 | 19.02 | 19.29 |

The route over volume ends at 200 K, so the two theories' difference there is carried to 300 K in proportion to the temperature.

The potential was tested against r²SCAN+rVV10 (with parallel spins, and U = 1.80 eV on Cr, from the calculation of U) in a cell of 32 atoms of F1, at rest and with every atom moved at random by about 0.06 Å along each axis, one way and then the opposite way. The part of the forces that changes sign is harmonic, and the part that keeps its sign is anharmonic.

| Part | DFT's rms force (eV/Å) | The potential's over DFT's, by least squares | Rms miss |
| --- | --- | --- | --- |
| Harmonic | 1.2954 | 0.99 | 6% |
| Anharmonic | 0.2774 | 1.03 | 12% |

Scaling each set of constants to match DFT gives a further row. The expansion goes as the cubic constants over the square of the harmonic ones, γ as their plain ratio, B as the harmonic ones, and the entropy as −1.5R times their logarithm.

| Value | Source | Arithmetic | Change |
| --- | --- | --- | --- |
| Volume expansion, first order (10⁻⁶/K) | supercell, mesh and strain | 14.47 − 17.74 | −3.27 |
| Volume expansion, first order (10⁻⁶/K) | the two theories | (19.79 − 13.50) × 300/200 | 9.43 |
| Volume expansion, first order (10⁻⁶/K) | the potential against DFT | 17.74 × (0.99²/1.03 − 1) | −0.86 |
| Grüneisen parameter, αBV/Cv | supercell, mesh and strain | 0.86 − 1.06 | −0.20 |
| Grüneisen parameter, αBV/Cv | the two theories | 9.43 × 0.0598, which is BV/Cv in 10⁶ K | 0.56 |
| Grüneisen parameter, αBV/Cv | the potential against DFT | 1.06 × (0.99/1.03 − 1) | −0.04 |
| Cp (J/(K mol of atoms)) | supercell, mesh and strain | 19.02 − 19.04 | −0.02 |
| Cp (J/(K mol of atoms)) | the expansion's bar | 2 × 10.02/17.74 × 0.11, which is Cp − Cv | 0.12 |
| Vibrational entropy (J/(K mol of atoms)) | supercell, mesh and strain | 19.29 − 19.29 | 0.00 |
| Vibrational entropy (J/(K mol of atoms)) | the potential against DFT | 1.5R × ln 0.99 | −0.13 |
| Static bulk modulus (GPa) | supercell, mesh and strain | 157.40 − 157.86 | −0.46 |
| Static bulk modulus (GPa) | the potential against DFT | 157.86 × (1/0.99 − 1) | 1.59 |

A value's bar is the root of the sum of the squares of its changes, and at least one in the last place that is printed.

## The polymorph's values

| At 300 K | Value | Error bar | The bar covers |
| --- | --- | --- | --- |
| Volume expansion, first order (10⁻⁶/K) | 17.7 | ±10.0 | supercell, mesh and strain; the two theories; the potential against DFT |
| Grüneisen parameter, αBV/Cv | 1.06 | ±0.60 | supercell, mesh and strain; the two theories; the potential against DFT |
| Cp (J/(K mol of atoms)) | 19.04 | ±0.12 | supercell, mesh and strain; the expansion's bar |
| Vibrational entropy (J/(K mol of atoms)) | 19.29 | ±0.13 | supercell, mesh and strain; the potential against DFT |
| Static bulk modulus (GPa) | 157.9 | ±1.7 | supercell, mesh and strain; the potential against DFT |
| Cp (J/(g K)) | 0.368 | ±0.002 | supercell, mesh and strain; the expansion's bar |
| Debye temperature of the hot limit, from the mean square frequency (K) | 768 | not calculated | nothing |

The linear expansion of F1 at 300 K, to first order and in 10⁻⁶/K, is:

| Run | Along a | Along b | Along c | Least principal value | Middle | Greatest |
| --- | --- | --- | --- | --- | --- | --- |
| Main | 5.2 | 9.0 | 3.5 | 3.5 | 5.2 | 9.0 |
| Repeated with other settings | 7.6 | 1.5 | 5.4 | 1.5 | 5.4 | 7.6 |

No bar covers anharmonicity beyond the quasi-harmonic level or the functional's error. The test against DFT enters only as overall ratios of the forces in a fixed cell, and strains nothing, so the potential's error can be far over these bars, most of all in the bulk modulus. The two runs' linear values differ by over half of their range, so the anisotropy isn't resolved. Even at 100 K the two routes give 6.2 and 10.0 × 10⁻⁶/K for F1, so their difference may be partly numerical. The potential has no spins, so magnetic order, its heat capacity and its coupling to the lattice are left out. No separate long-range electric term is added to the phonons, so the splitting of longitudinal from transverse optical modes is missing at Γ and rough near it. Values above room temperature assume that the phase survives.
